# The electronic properties of each polymorph of MnSnOF6

The nominal charges in MnSnOF6 are Mn +4, Sn +4, O -2 and F -1. A search with a learned interatomic potential found its low states, of which a few were chosen to stand for the rest. The states were relaxed in DFT (VASP 6.6.1, r²SCAN+rVV10, PAW, a cutoff of 600 eV, no spin-orbit coupling and no U), keeping their symmetry. They were picked by the potential's energies, as the lowest states of the close polymorphs and of some unlike ones, so some low states are left out. The relaxations used a coarser k-mesh than the final energies and bands. Spins started parallel, so other magnetic orders weren't tried here. A structure is given by its space group, its conventional cell in Å and degrees, and one atom of each site, with its Wyckoff position and fractional coordinates. Wave vectors and meshes refer to the primitive cell that was calculated, which isn't always the one printed. An atom's neighbours are those within 1.2 times the distance of its nearest, with each distance scaled by the two atoms' covalent radii, and any within the sum of those radii.

The states, with their space group (at a looser tolerance than in the listed structures), their energy in meV per atom above the lowest in DFT and in the learned potential, their volume in Å³/atom, and their r²SCAN+rVV10 gap in eV:
S2 (an ordered state of polymorph S3), Cm: 0.0, +3.8, 14.03, 1.96, spin-polarised
S3 (an ordered state), P1: 0.0, +4.0, 14.03, 1.99, spin-polarised
S4 (an ordered state), P222: +4.7, +4.6, 14.63, 1.63, spin-polarised
S1 (an ordered state), P1: +5.6, 0.0, 15.47, 2.02, spin-polarised
S6 (an ordered state), P4222: +6.2, +6.6, 14.47, 1.74, spin-polarised
S5 (an ordered state), Pccm: +6.3, +6.0, 14.67, 1.70, spin-polarised
S8 (an ordered state), P222: +8.1, +7.5, 14.71, 1.88, spin-polarised
S9 (an ordered state), P42/nnm: +8.6, +7.8, 14.84, 1.89, spin-polarised
S7 (an ordered state), P42/mcm: +8.8, +7.4, 14.97, 1.60, spin-polarised
S24 (an ordered state), Pm: +15.4, +10.7, 16.04, 2.14, spin-polarised
S62 (an ordered state), P1: +21.7, +15.6, 16.21, 2.21, spin-polarised
S97 (an ordered state), P1: +26.9, +20.8, 16.13, 2.36, spin-polarised

The polymorphs in DFT, with the static energy of the lowest state calculated for each, in meV per atom above the lowest of all and then against the competing mixture:
S3: 0.0, +30.4
S4: +4.7, +35.1
S1: +5.6, +36.0
S6: +6.2, +36.6
S5: +6.3, +36.8
S8: +8.1, +38.5
S9: +8.6, +39.1
S7: +8.8, +39.2
S24: +15.4, +45.9
S62: +21.7, +52.1
S97: +26.9, +57.3
Of the potential's leading polymorphs, S13 has no DFT result.
In static DFT MnSnOF6 lies 30.4 meV/atom above MnSnF6 and O2, which are DFT's lowest mixture of the solids that the potential put in a mixture at any temperature. With the potential's free energies shifted by DFT, the lowest polymorph with DFT and its free energy above the products in meV per atom are S3 at +32.9 at 100 K, S3 at +48.5 at 300 K, S1 at +58.7 at 450 K, S1 at +67.1 at 600 K and S1 at +83.3 at 900 K. On that basis, at 100, 300, 450, 600 and 900 K MnSnOF6 is unstable, and would split into MnSnF6 and O2 gas.

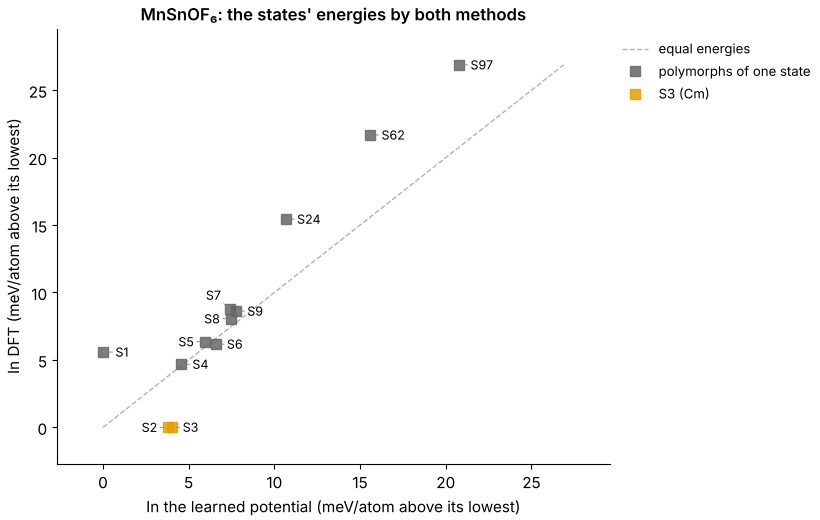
The static energies of the 12 states relaxed in r²SCAN+rVV10 against the learned potential's, by polymorph. DFT puts S2 lowest, and the potential's lowest of these, S1, 5.6 meV/atom above it. After a common shift the two differ by 3.4 meV/atom, as a root mean square.

## Each polymorph's properties

The polymorphs' properties are for static structures, with no thermal expansion and no shift of the gap by vibrations.

Polymorph S3, which is taken as one ordered structure:
volume: 14.03 Å³/atom
r²SCAN+rVV10 gap: 1.987 eV
r²SCAN+rVV10 direct gap: 2.496 eV
net moment: 0.667 μB/atom
mean inverse hole mass: 0.09 per electron mass
mean inverse electron mass: 0.09 per electron mass

Polymorph S4, which is taken as one ordered structure:
volume: 14.63 Å³/atom
r²SCAN+rVV10 gap: 1.627 eV
r²SCAN+rVV10 direct gap: 2.069 eV
net moment: 0.667 μB/atom
mean inverse hole mass: 0.38 per electron mass
mean inverse electron mass: 0.06 per electron mass

Polymorph S1, which is taken as one ordered structure:
volume: 15.47 Å³/atom
r²SCAN+rVV10 gap: 2.020 eV
r²SCAN+rVV10 direct gap: 2.026 eV
net moment: 0.667 μB/atom
mean inverse hole mass: 0.28 per electron mass
mean inverse electron mass: 1.64 per electron mass

Polymorph S6, which is taken as one ordered structure:
volume: 14.47 Å³/atom
r²SCAN+rVV10 gap: 1.739 eV
r²SCAN+rVV10 direct gap: 2.106 eV
net moment: 0.667 μB/atom
mean inverse hole mass: 0.42 per electron mass
mean inverse electron mass: 0.01 per electron mass

Polymorph S5, which is taken as one ordered structure:
volume: 14.67 Å³/atom
r²SCAN+rVV10 gap: 1.698 eV
r²SCAN+rVV10 direct gap: 2.077 eV
net moment: 0.667 μB/atom
mean inverse hole mass: 0.35 per electron mass
mean inverse electron mass: 0.04 per electron mass

Polymorph S8, which is taken as one ordered structure:
volume: 14.71 Å³/atom
r²SCAN+rVV10 gap: 1.883 eV
r²SCAN+rVV10 direct gap: 2.053 eV
net moment: 0.667 μB/atom
mean inverse hole mass: 0.34 per electron mass
mean inverse electron mass: 0.03 per electron mass

Polymorph S9, which is taken as one ordered structure:
volume: 14.84 Å³/atom
r²SCAN+rVV10 gap: 1.885 eV
r²SCAN+rVV10 direct gap: 2.032 eV
net moment: 0.667 μB/atom
mean inverse hole mass: 0.38 per electron mass
mean inverse electron mass: 0.02 per electron mass

Polymorph S7, which is taken as one ordered structure:
volume: 14.97 Å³/atom
r²SCAN+rVV10 gap: 1.596 eV
r²SCAN+rVV10 direct gap: 2.017 eV
net moment: 0.667 μB/atom
mean inverse hole mass: 0.45 per electron mass
mean inverse electron mass: 0.09 per electron mass

Polymorph S24, which is taken as one ordered structure:
volume: 16.04 Å³/atom
r²SCAN+rVV10 gap: 2.139 eV
r²SCAN+rVV10 direct gap: 2.229 eV
net moment: 0.667 μB/atom
mean inverse hole mass: 0.23 per electron mass
mean inverse electron mass: 0.09 per electron mass

Polymorph S62, which is taken as one ordered structure:
volume: 16.21 Å³/atom
r²SCAN+rVV10 gap: 2.213 eV
r²SCAN+rVV10 direct gap: 2.217 eV
net moment: 0.667 μB/atom
mean inverse hole mass: 0.20 per electron mass
mean inverse electron mass: 1.56 per electron mass

Polymorph S97, which is taken as one ordered structure:
volume: 16.13 Å³/atom
r²SCAN+rVV10 gap: 2.361 eV
r²SCAN+rVV10 direct gap: 2.361 eV
net moment: 0.667 μB/atom
mean inverse hole mass: 0.22 per electron mass
mean inverse electron mass: 1.55 per electron mass

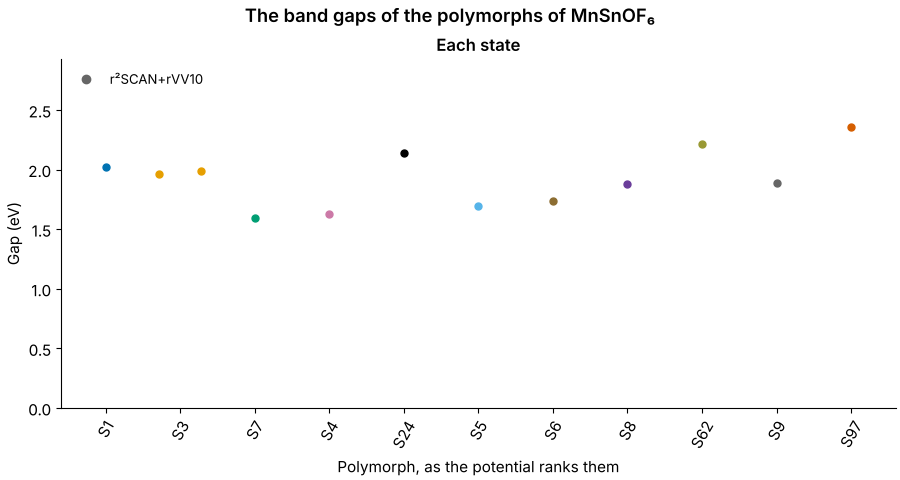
The gaps of each polymorph's states that have DFT; in r²SCAN+rVV10 S1 has 2.02 eV.

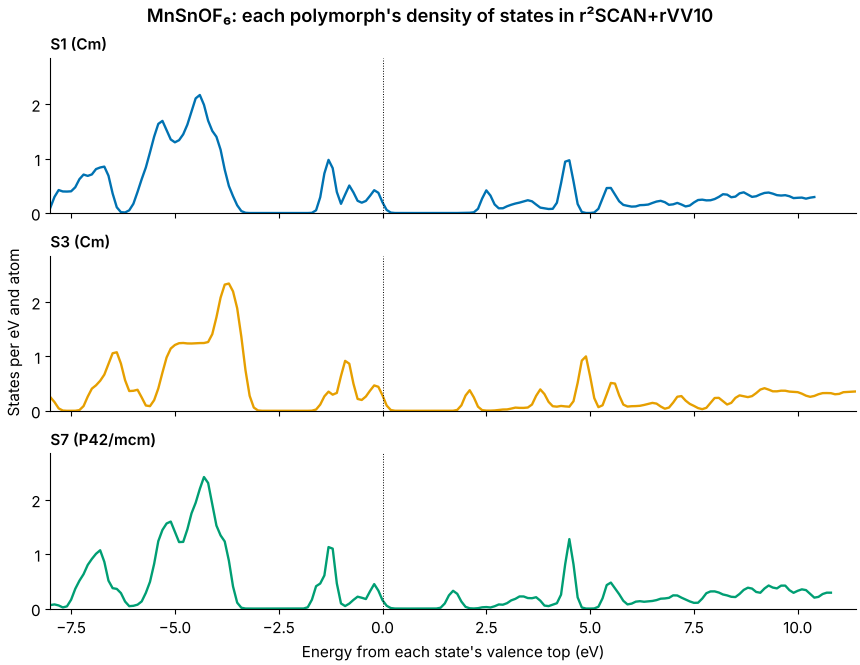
The density of states of S1, S3 and S7, the lowest 3 polymorphs in the potential at 300 K that have DFT. Each state's valence top is put at 0, and each is smeared by 0.1 eV.
